# Phonon polaritons: MnAg2B12O21, polymorph S1

The nominal charges in MnAg2B12O21 are Mn +2, Ag +2, B +3 and O -2.

The modes are from r²SCAN+rVV10 with a Hubbard U of 8.32 eV on Ag and 6.8 eV on Mn, and the response to a field from HSE06, in our DFT code. The log of the vibrations tells of the spins and the U.

Light and a polar vibration of the same frequency mix into a phonon polariton. Its wave vector is k = 2πν√ε(ν), where ε(ν) is ε∞ plus each mode's S/(ν₀² − ν²). The strengths S follow from the Born charges and the modes, and are printed in the log of the infrared spectrum.

With ε∞ of 3.590, 3.590 and 2.575 along x, y and z, and without damping, these give the following. A dash marks a negative permittivity, at which no wave travels.

| cm⁻¹ | ε xx | ε yy | ε zz | k/2π along x, y, z's fields (cm⁻¹) |
| --- | --- | --- | --- | --- |
| 25.4 | 6.73 | 6.73 | 4.96 | 66 66 57 |
| 50.4 | 6.32 | 6.32 | 5.94 | 127 127 123 |
| 75.4 | 7.05 | 7.05 | -1.75 | 200 200 – |
| 100.4 | 8.47 | 8.47 | 2.83 | 292 292 169 |
| 125.4 | 15.71 | 15.71 | 3.54 | 497 497 236 |
| 150.4 | 4.44 | 4.44 | 3.41 | 317 317 278 |
| 175.4 | 5.46 | 5.46 | 3.60 | 410 410 333 |
| 200.4 | 6.40 | 6.40 | 3.50 | 507 507 375 |
| 225.4 | 3.49 | 3.49 | 3.69 | 421 421 433 |
| 250.4 | 5.22 | 5.22 | 3.76 | 572 572 486 |
| 275.4 | 5.66 | 5.66 | 3.85 | 655 655 541 |
| 300.4 | 5.23 | 5.23 | 4.00 | 687 687 601 |
| 325.4 | 8.17 | 8.17 | 5.33 | 930 930 752 |
| 350.4 | 5.85 | 5.85 | 3.82 | 847 847 685 |
| 375.4 | 6.47 | 6.47 | 3.96 | 955 955 747 |
| 400.4 | 6.20 | 6.20 | 4.15 | 997 997 816 |
| 425.4 | 6.66 | 6.66 | 2.27 | 1097 1097 641 |
| 450.4 | 7.34 | 7.34 | 3.97 | 1220 1220 897 |
| 475.4 | 10.68 | 10.68 | 4.26 | 1554 1554 981 |
| 500.4 | 10.13 | 10.13 | 5.89 | 1593 1593 1215 |
| 525.4 | -1.99 | -1.99 | 3.88 | – – 1035 |
| 550.4 | 4.07 | 4.07 | 4.35 | 1110 1110 1148 |
| 575.4 | 5.56 | 5.56 | 4.94 | 1356 1356 1279 |
| 600.4 | 9.13 | 9.13 | 6.07 | 1814 1814 1479 |
| 625.4 | 11.87 | 11.87 | -5.62 | 2155 2155 – |
| 650.4 | 4.29 | 4.29 | 2.42 | 1347 1347 1011 |
| 675.4 | 6.99 | 6.99 | 3.25 | 1786 1786 1217 |
| 700.4 | 4.64 | 4.64 | 3.65 | 1508 1508 1338 |
| 725.4 | 5.59 | 5.59 | 3.97 | 1715 1715 1445 |
| 750.4 | 6.96 | 6.96 | 4.33 | 1980 1980 1562 |
| 775.4 | 4.19 | 4.19 | 4.94 | 1587 1587 1723 |
| 800.4 | 6.08 | 6.08 | 7.39 | 1973 1973 2176 |
| 825.4 | 7.03 | 7.03 | 3.74 | 2188 2188 1597 |
| 850.4 | 8.22 | 8.22 | 1.80 | 2438 2438 1140 |
| 875.4 | 10.32 | 10.32 | 3.17 | 2812 2812 1558 |
| 900.4 | 16.35 | 16.35 | 3.69 | 3641 3641 1730 |
| 925.4 | -298.26 | -298.26 | 4.08 | – – 1870 |
| 950.4 | -5.32 | -5.32 | 4.51 | – – 2018 |
| 975.4 | 0.18 | 0.18 | 5.52 | 418 418 2291 |
| 1000.4 | 2.31 | 2.31 | 3.99 | 1522 1522 1998 |
| 1025.4 | 3.68 | 3.68 | 5.08 | 1968 1968 2312 |
| 1050.4 | 4.93 | 4.93 | 5.83 | 2333 2333 2535 |
| 1075.4 | 6.76 | 6.76 | 6.81 | 2796 2796 2807 |
| 1100.4 | 7.98 | 7.98 | 8.43 | 3108 3108 3196 |
| 1125.4 | 14.75 | 14.75 | 11.86 | 4322 4322 3876 |
| 1150.4 | -138.11 | -138.11 | 24.70 | – – 5718 |
| 1175.4 | -6.85 | -6.85 | -52.93 | – – – |
| 1200.4 | -1.67 | -1.67 | -9.46 | – – – |
| 1225.4 | 0.33 | 0.33 | -4.03 | 708 708 – |
| 1250.4 | 1.57 | 1.57 | -1.87 | 1568 1568 – |
| 1275.4 | 2.64 | 2.64 | -0.69 | 2073 2073 – |
| 1300.4 | 4.06 | 4.06 | 0.09 | 2619 2619 394 |
| 1325.4 | 8.33 | 8.33 | 0.68 | 3826 3826 1092 |
| 1350.4 | -8.42 | -8.42 | 1.19 | – – 1473 |
| 1375.4 | -0.14 | -0.14 | 1.74 | – – 1814 |
| 1400.4 | 1.63 | 1.63 | 2.60 | 1789 1789 2256 |
| 1425.4 | 3.21 | 3.21 | 6.47 | 2554 2554 3624 |
| 1450.4 | 9.95 | 9.95 | 0.96 | 4575 4575 1420 |
| 1475.4 | -2.97 | -2.97 | -2.25 | – – – |
| 1500.4 | 0.02 | 0.02 | 0.00 | 235 235 101 |
| 1525.4 | 0.87 | 0.87 | 0.60 | 1423 1423 1177 |
| 1550.4 | 1.31 | 1.31 | 0.91 | 1775 1775 1478 |
| 1575.4 | 1.60 | 1.60 | 1.11 | 1991 1991 1663 |
| 1600.4 | 1.81 | 1.81 | 1.27 | 2151 2151 1801 |
| 1625.4 | 1.97 | 1.97 | 1.38 | 2280 2280 1913 |
| 1650.4 | 2.10 | 2.10 | 1.48 | 2392 2392 2009 |
| 1675.4 | 2.21 | 2.21 | 1.56 | 2490 2490 2094 |
| 1700.4 | 2.30 | 2.30 | 1.63 | 2580 2580 2172 |
| 1725.4 | 2.38 | 2.38 | 1.69 | 2664 2664 2244 |
| 1750.4 | 2.46 | 2.46 | 1.74 | 2743 2743 2312 |
| 1775.4 | 2.52 | 2.52 | 1.79 | 2818 2818 2377 |
| 1800.4 | 2.58 | 2.58 | 1.83 | 2889 2889 2438 |
| 1825.4 | 2.63 | 2.63 | 1.87 | 2958 2958 2498 |
| 1850.4 | 2.67 | 2.67 | 1.91 | 3025 3025 2555 |
| 1875.4 | 2.72 | 2.72 | 1.94 | 3090 3090 2611 |

Where some of the whole tensor's principal values are negative and others positive the crystal is hyperbolic, and guides light on cones. These are the ranges over which the number of negative values stays the same, leaving out those narrower than 3 cm⁻¹:

| From (cm⁻¹) | To (cm⁻¹) | Signs |
| --- | --- | --- |
| 70 | 78 | one principal value negative |
| 128 | 133 | two negative |
| 516 | 528 | two negative |
| 620 | 632 | one principal value negative |
| 633 | 640 | two negative |
| 765 | 768 | two negative |
| 811 | 817 | one principal value negative |
| 836 | 843 | one principal value negative |
| 925 | 974 | two negative |
| 1149 | 1168 | two negative |
| 1169 | 1220 | all three negative |
| 1220 | 1297 | one principal value negative |
| 1341 | 1377 | two negative |
| 1434 | 1447 | one principal value negative |
| 1459 | 1464 | two negative |
| 1464 | 1500 | all three negative |

A flat face binds a surface polariton near where ε rises through −1, and a small sphere resonates where it rises through −2. Taking each axis as if it were isotropic, and leaving out crossings that lie within 1 cm⁻¹ of a mode with strength along that axis:

| Axis | ε = −1 (cm⁻¹) | ε = −2 (cm⁻¹) |
| --- | --- | --- |
| x | 118, 132, 220, 482, 527, 605, 639, 659, 681, 768, 967, 1207, 1368, 1487 | 117, 131, 219, 482, 525, 638, 658, 680, 767, 962, 1198, 1363, 1480 |
| y | 118, 132, 220, 482, 527, 605, 639, 659, 681, 768, 967, 1207, 1368, 1487 | 117, 131, 219, 482, 525, 638, 658, 680, 767, 962, 1198, 1363, 1480 |
| z | 76, 507, 630, 817, 841, 986, 1268, 1445, 1483 | 75, 506, 628, 816, 840, 986, 1248, 1443, 1476 |

With a break of under 0.5 cm⁻¹ taken as none, the widest band in which ε is under −1 is 1148.5–1207.1 cm⁻¹ along x, 1148.5–1207.1 cm⁻¹ along y and 1168.3–1267.5 cm⁻¹ along z. Such a band can end within 1 cm⁻¹ of a mode, and so at a crossing that the table leaves out.

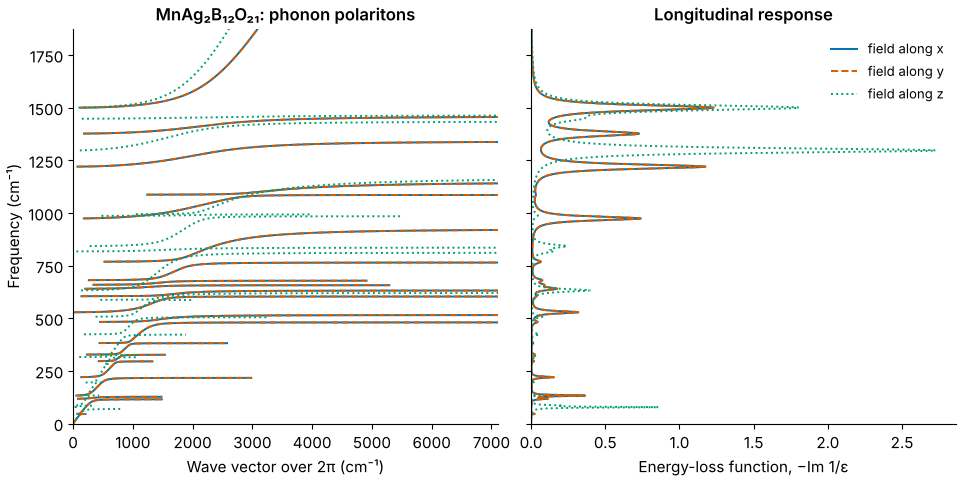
Left: the dispersion of light in polymorph S1 of MnAg2B12O21, without damping, for a field along each Cartesian axis. No wave travels where a curve is missing. Right: the energy-loss function with the assumed widths, which peaks at the longitudinal frequencies.

The widest ranges over which it is hyperbolic without a break, on a grid with steps of 0.31 cm⁻¹, are 1220–1297, 925–974 and 1341–1377 cm⁻¹.



Further known sources of error: a numerical error that none of the above covers; the electrons' incomplete convergence.
